# The electronic properties of each polymorph of KH2Pb2AuO4

The nominal charges in KH2Pb2AuO4 are K +1, H +1, Pb +2, Au +1 and O -2. A search with a learned interatomic potential found its low states, of which a few were chosen to stand for the rest. The states were relaxed in DFT (VASP 6.6.1, r²SCAN+rVV10, PAW, a cutoff of 600 eV, no spin-orbit coupling and no U), keeping their symmetry. They were picked by the potential's energies, as the lowest states of the close polymorphs and of some unlike ones, with samples of the orderings, so some low states are left out. The relaxations used a coarser k-mesh than the final energies and bands. A structure is given by its space group, its conventional cell in Å and degrees, and one atom of each site, with its Wyckoff position and fractional coordinates. Wave vectors and meshes refer to the primitive cell that was calculated, which isn't always the one printed. An atom's neighbours are those within 1.2 times the distance of its nearest, with each distance scaled by the two atoms' covalent radii, and any within the sum of those radii.

The states, with their space group (at a looser tolerance than in the listed structures), their energy in meV per atom above the lowest in DFT and in the learned potential, their volume in Å³/atom, and their r²SCAN+rVV10 gap in eV:
F3-1 (one ordering of polymorph F3), P21: 0.0, +1.2, 15.99, 2.35 (3.56 in the hybrid)
F1-1 (one ordering of polymorph F1), Pc: +1.7, 0.0, 16.02, 2.38 (3.61 in the hybrid)
F2-1 (one ordering of polymorph F2), P21: +1.8, +0.1, 16.01, 2.28 (3.48 in the hybrid)
S14 (an ordered state), P1: +2.0, +2.7, 16.03, 2.41 (3.63 in the hybrid)
S15 (an ordered state), P1: +2.2, +2.8, 15.97, 2.41 (3.62 in the hybrid)
S25 (an ordered state), P1: +2.9, +4.8, 15.92, 2.33 (3.53 in the hybrid)
S18 (an ordered state), P1: +3.6, +4.2, 16.00, 2.37 (3.60 in the hybrid)
S22 (an ordered state), P1: +3.8, +4.6, 16.01, 2.39 (3.61 in the hybrid)
S72 (an ordered state), P-1: +4.5, +7.3, 16.21, 2.13 (3.31 in the hybrid)
S80 (an ordered state), P1: +8.1, +7.7, 16.42, 2.44 (3.71 in the hybrid), not fully relaxed
S311 (an ordered state), C2/c: +10.3, +15.5, 15.72, 2.34 (3.54 in the hybrid)
S127 (an ordered state), P1: +12.4, +9.8, 16.46, 2.50 (3.78 in the hybrid)
S197 (an ordered state), P1: +14.1, +12.8, 16.15, 2.12 (3.34 in the hybrid), not fully relaxed
S241 (an ordered state), P1: +15.3, +13.7, 16.10, 2.50 (3.71 in the hybrid)
S245 (an ordered state), P1: +18.8, +13.8, 16.97, 2.28 (3.55 in the hybrid)
F1-SQS (a special quasirandom structure of polymorph F1), P1: +65.2, +66.4, 16.76, 2.57 (3.88 in the hybrid)
The hybrid's share of exact exchange is 1/ε∞. For F1-1, S14, S72, S245, S311, F1-SQS, F2-1, S127, S197, S241, S25, S80, S15, S18 and S22 it was taken from another low structure's ε∞. Any other ordering takes its framework's.

The polymorphs in DFT, with the static energy of the lowest state calculated for each, in meV per atom above the lowest of all and then against the competing mixture:
F3: 0.0, +62.0
F1: +1.7, +63.7
F2: +1.8, +63.8
S14: +2.0, +64.0
S15: +2.2, +64.1
S25: +2.9, +64.9
S18: +3.6, +65.6
S22: +3.8, +65.8
S72: +4.5, +66.5
S80: +8.1, +70.0
S311: +10.3, +72.2
S127: +12.4, +74.4
S197: +14.1, +76.1
S241: +15.3, +77.3
S245: +18.8, +80.8
Of the potential's leading polymorphs, S28 has no DFT result.
In static DFT KH2Pb2AuO4 lies 62.0 meV/atom above PbO, KPbO2, K2H6PbO6 and Au, which are DFT's lowest mixture of the solids that the potential put in a mixture at any temperature. With the potential's free energies shifted by DFT, the lowest polymorph with DFT and its free energy above the products in meV per atom are F3 at +60.7 at 100 K, F3 at +55.8 at 300 K, F3 at +52.3 at 450 K, S25 at +48.4 at 600 K and S197 at +74.2 at 900 K. On that basis, at 100, 300, 450 and 600 K KH2Pb2AuO4 is unstable, and would split into Au, K2H6PbO6, KPbO2 and PbO; at 900 K it is unstable, and would split into Au, KPbO2, PbO and H2O gas.

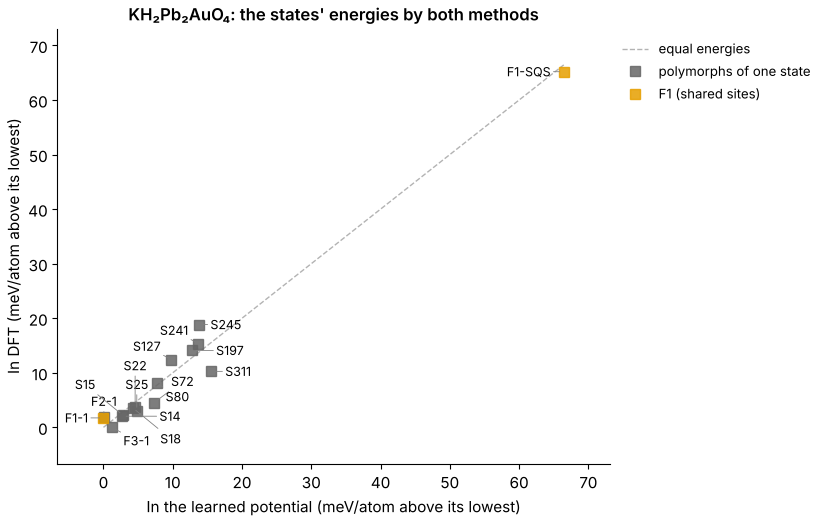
The static energies of the 16 states calculated in r²SCAN+rVV10 against the learned potential's, by polymorph. DFT puts F3-1 lowest, and the potential's lowest of these, F1-1, 1.7 meV/atom above it. After a common shift the two differ by 2.3 meV/atom, as a root mean square.

## Each polymorph's properties

The polymorphs' properties are for static structures, with no thermal expansion and no shift of the gap by vibrations.

Polymorph F3, from its one ordering with a weight in DFT, F3-1:
volume: 15.99 Å³/atom
r²SCAN+rVV10 gap: 2.351 eV
r²SCAN+rVV10 direct gap: 2.686 eV
gap in the hybrid: 3.561 eV
mean inverse hole mass: 0.75 per electron mass
mean inverse electron mass: 0.90 per electron mass
framework's ε∞: 4.73

Polymorph F1, from its one ordering with a weight in DFT, F1-1:
volume: 16.02 Å³/atom
r²SCAN+rVV10 gap: 2.377 eV
r²SCAN+rVV10 direct gap: 2.674 eV
gap in the hybrid: 3.606 eV
mean inverse hole mass: 0.63 per electron mass
mean inverse electron mass: -0.57 per electron mass (negative, so the band's curvature isn't resolved)

Polymorph F2, from its one ordering with a weight in DFT, F2-1:
volume: 16.01 Å³/atom
r²SCAN+rVV10 gap: 2.280 eV
r²SCAN+rVV10 direct gap: 2.701 eV
gap in the hybrid: 3.481 eV
mean inverse hole mass: 0.79 per electron mass
mean inverse electron mass: 1.81 per electron mass

Polymorph S14, which is taken as one ordered structure:
volume: 16.03 Å³/atom
r²SCAN+rVV10 gap: 2.415 eV
r²SCAN+rVV10 direct gap: 2.572 eV
gap in the hybrid: 3.631 eV
mean inverse hole mass: 0.50 per electron mass
mean inverse electron mass: 0.71 per electron mass

Polymorph S15, which is taken as one ordered structure:
volume: 15.97 Å³/atom
r²SCAN+rVV10 gap: 2.406 eV
r²SCAN+rVV10 direct gap: 2.608 eV
gap in the hybrid: 3.615 eV
mean inverse hole mass: 0.42 per electron mass
mean inverse electron mass: 0.40 per electron mass

Polymorph S25, which is taken as one ordered structure:
volume: 15.92 Å³/atom
r²SCAN+rVV10 gap: 2.335 eV
r²SCAN+rVV10 direct gap: 2.585 eV
gap in the hybrid: 3.535 eV
mean inverse hole mass: 0.74 per electron mass
mean inverse electron mass: 0.21 per electron mass

Polymorph S18, which is taken as one ordered structure:
volume: 16.00 Å³/atom
r²SCAN+rVV10 gap: 2.374 eV
r²SCAN+rVV10 direct gap: 2.538 eV
gap in the hybrid: 3.596 eV
mean inverse hole mass: 0.29 per electron mass
mean inverse electron mass: 0.62 per electron mass

Polymorph S22, which is taken as one ordered structure:
volume: 16.01 Å³/atom
r²SCAN+rVV10 gap: 2.390 eV
r²SCAN+rVV10 direct gap: 2.601 eV
gap in the hybrid: 3.606 eV
mean inverse hole mass: 0.46 per electron mass
mean inverse electron mass: 0.62 per electron mass

Polymorph S72, which is taken as one ordered structure:
volume: 16.21 Å³/atom
r²SCAN+rVV10 gap: 2.129 eV
r²SCAN+rVV10 direct gap: 2.221 eV
gap in the hybrid: 3.306 eV
mean inverse hole mass: 0.46 per electron mass
mean inverse electron mass: 0.92 per electron mass

Polymorph S80, which is taken as one ordered structure:
volume: 16.42 Å³/atom
r²SCAN+rVV10 gap: 2.440 eV
r²SCAN+rVV10 direct gap: 2.473 eV
gap in the hybrid: 3.715 eV
mean inverse hole mass: 0.23 per electron mass
mean inverse electron mass: 0.70 per electron mass

Polymorph S311, which is taken as one ordered structure:
volume: 15.72 Å³/atom
r²SCAN+rVV10 gap: 2.342 eV
r²SCAN+rVV10 direct gap: 2.342 eV
gap in the hybrid: 3.541 eV
mean inverse hole mass: 0.94 per electron mass
mean inverse electron mass: 1.46 per electron mass

Polymorph S127, which is taken as one ordered structure:
volume: 16.46 Å³/atom
r²SCAN+rVV10 gap: 2.505 eV
r²SCAN+rVV10 direct gap: 2.579 eV
gap in the hybrid: 3.776 eV
mean inverse hole mass: 0.33 per electron mass
mean inverse electron mass: 0.92 per electron mass

Polymorph S197, which is taken as one ordered structure:
volume: 16.15 Å³/atom
r²SCAN+rVV10 gap: 2.122 eV
r²SCAN+rVV10 direct gap: 2.336 eV
gap in the hybrid: 3.343 eV
mean inverse hole mass: 0.56 per electron mass
mean inverse electron mass: 1.19 per electron mass

Polymorph S241, which is taken as one ordered structure:
volume: 16.10 Å³/atom
r²SCAN+rVV10 gap: 2.504 eV
r²SCAN+rVV10 direct gap: 2.518 eV
gap in the hybrid: 3.710 eV
mean inverse hole mass: 0.35 per electron mass
mean inverse electron mass: 0.33 per electron mass

Polymorph S245, which is taken as one ordered structure:
volume: 16.97 Å³/atom
r²SCAN+rVV10 gap: 2.284 eV
r²SCAN+rVV10 direct gap: 2.284 eV
gap in the hybrid: 3.552 eV
mean inverse hole mass: 0.95 per electron mass
mean inverse electron mass: 1.19 per electron mass

The mean density of states of polymorph F2 at 300 K, per eV and atom, every 0.2 eV from -8 eV, with each ordering's valence top or Fermi level at 0:
0.56 0.38 0.42 0.43 0.20 0.25 0.23 0.14 0.17 0.06 0.52 0.38 0.10 0.22 0.24 0.19 0.29 0.26 0.44 0.59 0.25 0.36 0.69 0.65 0.78 1.08 1.04 1.00 0.84 1.10 0.59 0.50 0.61 0.64 0.55 0.52 0.73 0.39 0.27 0.13 0.03 0.00 0.00 0.00 0.00 0.00 0.00 0.00 0.00 0.00 0.00 0.01 0.12 0.24 0.20 0.20 0.30 0.30 0.37 0.32 0.36 0.18 0.18 0.20 0.29 0.39 0.31 0.33 0.29 0.24 0.36 0.36 0.32 0.36 0.37 0.44 0.48 0.38 0.31 0.24 0.29 0.47 0.47 0.36 0.42 0.49 0.49

The mean density of states of polymorph F2 at 900 K, per eV and atom, every 0.2 eV from -8 eV, with each ordering's valence top or Fermi level at 0:
0.56 0.38 0.42 0.43 0.20 0.25 0.23 0.14 0.17 0.06 0.52 0.38 0.10 0.22 0.24 0.19 0.29 0.26 0.44 0.59 0.25 0.36 0.69 0.65 0.78 1.08 1.04 1.00 0.84 1.10 0.59 0.50 0.61 0.64 0.55 0.52 0.73 0.39 0.27 0.13 0.03 0.00 0.00 0.00 0.00 0.00 0.00 0.00 0.00 0.00 0.00 0.01 0.12 0.24 0.20 0.20 0.30 0.30 0.37 0.32 0.36 0.18 0.18 0.20 0.29 0.39 0.31 0.33 0.29 0.24 0.36 0.36 0.32 0.36 0.37 0.44 0.48 0.38 0.31 0.24 0.29 0.47 0.47 0.36 0.42 0.49 0.49

The mean density of states of polymorph F1 at 300 K, per eV and atom, every 0.2 eV from -8 eV, with each ordering's valence top or Fermi level at 0:
0.43 0.51 0.44 0.40 0.32 0.17 0.30 0.15 0.20 0.06 0.38 0.50 0.13 0.23 0.22 0.17 0.29 0.21 0.38 0.57 0.39 0.29 0.61 0.68 0.74 1.03 1.05 0.98 0.83 1.00 0.81 0.49 0.53 0.63 0.67 0.54 0.64 0.44 0.31 0.18 0.05 0.00 0.00 0.00 0.00 0.00 0.00 0.00 0.00 0.00 0.00 0.01 0.09 0.19 0.24 0.20 0.27 0.30 0.33 0.36 0.32 0.24 0.22 0.16 0.23 0.38 0.35 0.30 0.37 0.33 0.34 0.31 0.37 0.36 0.29 0.32 0.35 0.38 0.39 0.36 0.29 0.42 0.47 0.42 0.34

The mean density of states of polymorph F1 at 900 K, per eV and atom, every 0.2 eV from -8 eV, with each ordering's valence top or Fermi level at 0:
0.43 0.51 0.44 0.40 0.32 0.17 0.30 0.15 0.20 0.06 0.38 0.50 0.13 0.23 0.22 0.17 0.29 0.21 0.38 0.57 0.39 0.29 0.61 0.68 0.74 1.03 1.05 0.98 0.83 1.00 0.81 0.49 0.53 0.63 0.67 0.54 0.64 0.44 0.31 0.18 0.05 0.00 0.00 0.00 0.00 0.00 0.00 0.00 0.00 0.00 0.00 0.01 0.09 0.19 0.24 0.20 0.27 0.30 0.33 0.36 0.32 0.24 0.22 0.16 0.23 0.38 0.35 0.30 0.37 0.33 0.34 0.31 0.37 0.36 0.29 0.32 0.35 0.38 0.39 0.36 0.29 0.42 0.47 0.42 0.34

The mean density of states of polymorph F3 at 300 K, per eV and atom, every 0.2 eV from -8 eV, with each ordering's valence top or Fermi level at 0:
0.45 0.47 0.42 0.52 0.23 0.28 0.21 0.23 0.18 0.15 0.33 0.20 0.21 0.27 0.18 0.36 0.26 0.24 0.53 0.48 0.24 0.39 0.56 0.67 0.82 1.15 0.96 0.88 0.80 0.86 0.76 0.71 0.52 0.56 0.73 0.73 0.35 0.36 0.44 0.19 0.04 0.00 0.00 0.00 0.00 0.00 0.00 0.00 0.00 0.00 0.00 0.01 0.11 0.19 0.17 0.20 0.24 0.33 0.38 0.29 0.30 0.34 0.21 0.19 0.28 0.29 0.34 0.37 0.34 0.29 0.25 0.32 0.34 0.38 0.37 0.37 0.37 0.34 0.33 0.37 0.49 0.49 0.45 0.48

The mean density of states of polymorph F3 at 900 K, per eV and atom, every 0.2 eV from -8 eV, with each ordering's valence top or Fermi level at 0:
0.45 0.47 0.42 0.52 0.23 0.28 0.21 0.23 0.18 0.15 0.33 0.20 0.21 0.27 0.18 0.36 0.26 0.24 0.53 0.48 0.24 0.39 0.56 0.67 0.82 1.15 0.96 0.88 0.80 0.86 0.76 0.71 0.52 0.56 0.73 0.73 0.35 0.36 0.44 0.19 0.04 0.00 0.00 0.00 0.00 0.00 0.00 0.00 0.00 0.00 0.00 0.01 0.11 0.19 0.17 0.20 0.24 0.33 0.38 0.29 0.30 0.34 0.21 0.19 0.28 0.29 0.34 0.37 0.34 0.29 0.25 0.32 0.34 0.38 0.37 0.37 0.37 0.34 0.33 0.37 0.49 0.49 0.45 0.48

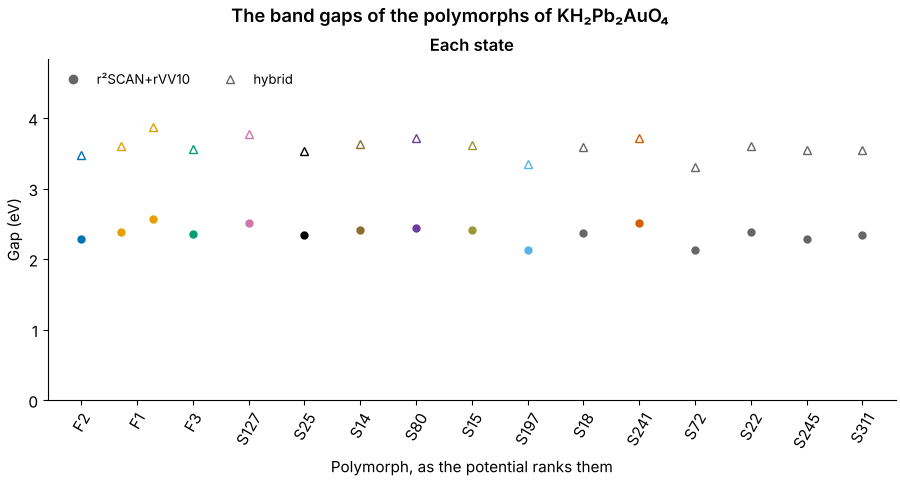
The gaps of each polymorph's states that have DFT, with the hybrid's as triangles; in r²SCAN+rVV10 F2 has 2.28 eV.

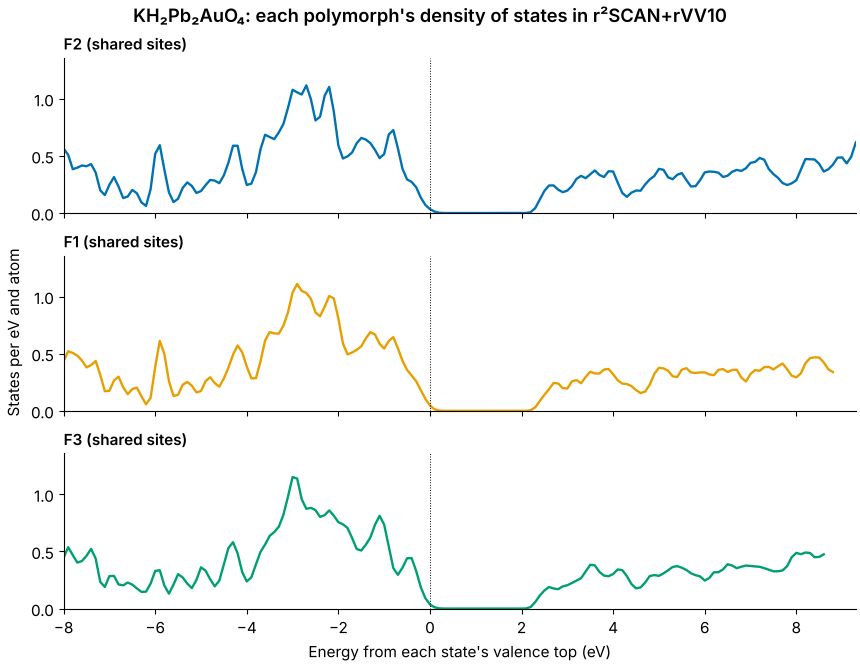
The density of states of F2, F1 and F3, the lowest 3 polymorphs in the potential at 300 K that have DFT. Each state's valence top is put at 0, and each is smeared by 0.1 eV.
